# Piezoelectricity, polarisation and second harmonics: SbWS4F, polymorph S2

The nominal charges in SbWS4F are Sb +3, W +6, S -2 and F -1.

## Strained cells

The point group 1 has no inversion centre, so a strain can polarise the crystal. The relaxed cell was strained in each of the six ways, in both senses, with the atoms held at their fractional places. Each cell gave its polarisation as a Berry phase, its stress and its forces, in r²SCAN+rVV10 in our DFT code, on a mesh of 6×4×2 k-points. Shears are engineering strains, and a positive stress is a tension. The phases are along the cell's three vectors, in cycles, and only their changes mean anything. For each cell our DFT code printed the axis, the mesh, and the electronic, ionic and total phases, and returned the stress in GPa, as xx, yy, zz, yz, xz and xy, and the forces in eV/Å:

```
strain xx +1%
b1 6×4×2 -0.10513820 188.07870558 187.97356738
b2 6×4×2 0.31104319 178.69486366 179.00590685
b3 6×4×2 -0.83080821 220.83071917 219.99991096
stress 1.8073 0.4556 0.5877 -0.0153 0.0203 -0.0337
F1 -0.11613 -0.00160 0.10281
F2 -0.00242 -0.03323 -0.00041
F3 0.11735 -0.01128 0.10647
F4 0.11617 0.00148 -0.10285
F5 0.00264 0.03310 0.00010
F6 -0.11666 0.01203 -0.10599
S1 -0.17544 0.00117 -0.02486
S2 0.11719 0.03518 0.02917
S3 -0.00208 -0.03368 0.00712
S4 0.17150 -0.02296 -0.01382
S5 0.12934 -0.01372 -0.01527
S6 -0.12843 0.01456 0.01546
S7 0.00131 0.03507 -0.00768
S8 0.00285 0.01909 -0.03565
S9 -0.02644 -0.00042 0.10929
S10 -0.02764 0.00037 0.11264
S11 -0.02709 0.00156 -0.11173
S12 -0.02855 0.00089 -0.11188
S13 -0.02820 0.00197 0.11190
S14 -0.02709 0.00015 -0.11112
S15 -0.17318 0.02274 0.01398
S16 -0.00293 -0.01968 0.03550
S17 -0.11787 -0.03674 -0.02885
S18 0.17765 -0.00058 0.02199
S19 -0.02606 0.00124 0.11283
S20 -0.02655 -0.00152 0.11082
S21 -0.02716 0.00005 -0.11212
S22 -0.02832 0.00076 -0.11122
S23 -0.02858 -0.00012 0.11406
S24 -0.02699 -0.00049 -0.11248
Sb1 0.01086 0.01579 -0.21634
Sb2 0.11960 0.06352 -0.04338
Sb3 -0.11935 -0.06341 0.04391
Sb4 -0.12465 0.03666 -0.05619
Sb5 0.12386 -0.03764 0.05763
Sb6 -0.01216 -0.01642 0.21659
W1 0.05862 0.00033 -0.00014
W2 0.05306 -0.00076 -0.00247
W3 0.05678 -0.00137 0.00270
W4 0.05257 -0.00067 0.00199
W5 0.05621 -0.00046 -0.00433
W6 0.05235 -0.00096 0.00181

strain xx -1%
b1 6×4×2 -0.08478792 188.07870558 187.99391766
b2 6×4×2 0.31046796 178.69486366 179.00533162
b3 6×4×2 -0.83084415 220.83071917 219.99987502
stress -1.9640 -0.4815 -0.6180 0.0151 -0.0239 0.0380
F1 0.12153 0.00178 -0.10885
F2 0.00355 0.03367 0.00028
F3 -0.12355 0.01248 -0.11193
F4 -0.12145 -0.00219 0.10863
F5 -0.00345 -0.03378 -0.00037
F6 0.12327 -0.01261 0.11166
S1 0.19414 -0.00371 0.02665
S2 -0.12932 -0.04258 -0.03098
S3 0.00215 0.03518 -0.00584
S4 -0.18910 0.02898 0.01370
S5 -0.14216 0.01892 0.01380
S6 0.14162 -0.02042 -0.01448
S7 -0.00159 -0.03557 0.00489
S8 -0.00216 -0.02059 0.03460
S9 0.03237 0.00038 -0.11255
S10 0.03348 -0.00065 -0.11639
S11 0.03266 -0.00093 0.11478
S12 0.03386 -0.00037 0.11495
S13 0.03413 -0.00221 -0.11518
S14 0.03242 0.00054 0.11455
S15 0.19096 -0.02577 -0.01345
S16 0.00233 0.01924 -0.03571
S17 0.12951 0.04156 0.02997
S18 -0.19548 0.00295 -0.02399
S19 0.03168 -0.00144 -0.11610
S20 0.03231 0.00131 -0.11370
S21 0.03295 0.00016 0.11562
S22 0.03403 -0.00016 0.11452
S23 0.03435 -0.00018 -0.11764
S24 0.03257 0.00082 0.11540
Sb1 -0.01246 -0.01732 0.22893
Sb2 -0.13190 -0.06971 0.04398
Sb3 0.13095 0.06943 -0.04145
Sb4 0.13937 -0.04161 0.05866
Sb5 -0.13771 0.04354 -0.05826
Sb6 0.01216 0.01752 -0.22849
W1 -0.07035 -0.00044 -0.00010
W2 -0.06436 0.00051 0.00263
W3 -0.06836 0.00099 -0.00304
W4 -0.06399 0.00053 -0.00223
W5 -0.06749 0.00057 0.00454
W6 -0.06349 0.00117 -0.00202

strain yy +1%
b1 6×4×2 -0.08466233 188.07870558 187.99404325
b2 6×4×2 0.31064563 178.69486366 179.00550929
b3 6×4×2 -0.83087333 220.83071917 219.99984584
stress 0.4590 1.9321 0.6278 -0.1103 0.0091 -0.0633
F1 -0.00729 -0.02559 0.02898
F2 -0.01096 -0.34965 0.01621
F3 0.01142 -0.01636 0.02849
F4 0.00744 0.02528 -0.02901
F5 0.01152 0.34891 -0.01415
F6 -0.01140 0.01625 -0.02836
S1 -0.02396 -0.26978 -0.00008
S2 0.00317 -0.06522 0.06961
S3 0.02954 -0.22002 0.06242
S4 0.05082 0.11581 -0.08585
S5 0.00576 0.10239 -0.05993
S6 -0.00488 -0.10218 0.06044
S7 -0.02895 0.21968 -0.06159
S8 -0.00466 0.04339 -0.11537
S9 0.03301 -0.00174 0.10889
S10 0.03052 -0.00088 0.10824
S11 0.03207 -0.00005 -0.11080
S12 0.03272 0.00053 -0.10895
S13 0.03221 -0.00141 0.11184
S14 0.03160 -0.00011 -0.11202
S15 -0.04863 -0.11866 0.08660
S16 0.00385 -0.04067 0.11401
S17 -0.00346 0.06482 -0.06993
S18 0.02308 0.27204 -0.00275
S19 0.03132 -0.00059 0.10895
S20 0.03204 -0.00250 0.11243
S21 0.03369 -0.00181 -0.11373
S22 0.03089 0.00006 -0.10846
S23 0.03340 -0.00025 0.11292
S24 0.03144 -0.00217 -0.10869
Sb1 0.00970 0.33544 -0.07485
Sb2 0.00964 0.04498 -0.08895
Sb3 -0.00987 -0.04509 0.08999
Sb4 -0.00187 -0.01696 -0.10013
Sb5 0.00278 0.01593 0.10089
Sb6 -0.01075 -0.33570 0.07302
W1 -0.06579 0.00248 0.00037
W2 -0.06418 0.00167 0.00074
W3 -0.06466 0.00355 -0.00088
W4 -0.06434 0.00084 -0.00103
W5 -0.06497 0.00326 0.00080
W6 -0.06298 0.00009 -0.00037

strain yy -1%
b1 6×4×2 -0.10486626 188.07870558 187.97383932
b2 6×4×2 0.31085013 178.69486366 179.00571379
b3 6×4×2 -0.83077538 220.83071917 219.99994379
stress -0.4778 -2.0979 -0.6629 0.1174 -0.0103 0.0693
F1 0.00605 0.02759 -0.02981
F2 0.01354 0.38844 -0.01915
F3 -0.01120 0.01780 -0.02853
F4 -0.00608 -0.02778 0.02956
F5 -0.01384 -0.38789 0.01637
F6 0.01163 -0.01697 0.02860
S1 0.01896 0.30541 -0.00147
S2 -0.00338 0.06789 -0.07387
S3 -0.03283 0.24999 -0.06446
S4 -0.04911 -0.12241 0.09385
S5 -0.00226 -0.10878 0.06257
S6 0.00182 0.10804 -0.06360
S7 0.03197 -0.24854 0.06176
S8 0.00548 -0.04230 0.12565
S9 -0.03552 0.00176 -0.11224
S10 -0.03330 0.00071 -0.11174
S11 -0.03504 0.00085 0.11378
S12 -0.03599 -0.00005 0.11180
S13 -0.03494 0.00136 -0.11496
S14 -0.03490 0.00079 0.11535
S15 0.04683 0.12843 -0.09431
S16 -0.00451 0.03723 -0.12547
S17 0.00311 -0.07015 0.07361
S18 -0.01705 -0.30779 0.00431
S19 -0.03414 0.00051 -0.11201
S20 -0.03487 0.00227 -0.11540
S21 -0.03674 0.00213 0.11727
S22 -0.03388 0.00060 0.11166
S23 -0.03636 0.00000 -0.11647
S24 -0.03433 0.00262 0.11141
Sb1 -0.01236 -0.37259 0.08191
Sb2 -0.00974 -0.04700 0.09254
Sb3 0.00933 0.04697 -0.09057
Sb4 0.00114 0.02227 0.10757
Sb5 -0.00131 -0.02033 -0.10636
Sb6 0.01183 0.37234 -0.07906
W1 0.07147 -0.00264 -0.00050
W2 0.07004 -0.00205 -0.00074
W3 0.07047 -0.00411 0.00074
W4 0.07029 -0.00116 0.00105
W5 0.07077 -0.00344 -0.00106
W6 0.06896 -0.00001 0.00040

strain zz +1%
b1 6×4×2 -0.09453132 188.07870558 187.98417426
b2 6×4×2 0.31055310 178.69486366 179.00541676
b3 6×4×2 -0.83082302 220.83071917 219.99989615
stress 0.5809 0.6216 1.7008 -0.0825 -0.0036 -0.0026
F1 -0.09240 -0.01175 0.15170
F2 0.00155 0.00149 0.00460
F3 0.08445 -0.01071 0.13613
F4 0.09231 0.01165 -0.15163
F5 -0.00135 -0.00172 -0.00380
F6 -0.08400 0.01123 -0.13601
S1 -0.01780 -0.00267 0.00118
S2 0.01434 -0.06991 0.12494
S3 -0.00569 0.03468 0.11296
S4 0.01084 0.08585 -0.08644
S5 0.01421 0.04647 -0.08356
S6 -0.01429 -0.04635 0.08302
S7 0.00498 -0.03335 -0.11351
S8 -0.00758 0.03320 -0.13144
S9 0.00577 0.00450 0.30901
S10 0.00107 -0.00463 0.31151
S11 0.00901 -0.00258 -0.31571
S12 0.00202 0.00366 -0.31268
S13 0.00446 0.00039 0.31376
S14 0.00389 -0.00090 -0.31337
S15 -0.00884 -0.08396 0.08553
S16 0.00679 -0.03522 0.13108
S17 -0.01449 0.06847 -0.12457
S18 0.01717 0.00242 -0.00057
S19 -0.00005 -0.00327 0.31725
S20 -0.00046 0.00019 0.31682
S21 -0.00459 0.00038 -0.30499
S22 0.00085 -0.00455 -0.30754
S23 0.00861 -0.00260 0.30368
S24 0.00323 0.00098 -0.31823
Sb1 0.00679 -0.00761 -0.25396
Sb2 0.02826 0.00221 -0.18047
Sb3 -0.02989 -0.00215 0.18152
Sb4 -0.01166 0.02471 -0.18860
Sb5 0.01333 -0.02430 0.19029
Sb6 -0.00745 0.00725 0.25290
W1 -0.00561 0.00102 0.00895
W2 -0.00560 0.00037 -0.00091
W3 -0.00685 0.00420 0.00325
W4 -0.00554 0.00037 -0.00252
W5 -0.00411 0.00257 -0.00748
W6 -0.00568 -0.00007 -0.00208

strain zz -1%
b1 6×4×2 -0.09591146 188.07870558 187.98279412
b2 6×4×2 0.31095341 178.69486366 179.00581707
b3 6×4×2 -0.83083070 220.83071917 219.99988846
stress -0.6250 -0.6695 -1.7826 0.0889 0.0044 0.0030
F1 0.10032 0.01130 -0.15997
F2 -0.00046 -0.00275 -0.00505
F3 -0.09231 0.01105 -0.14253
F4 -0.10007 -0.01176 0.15962
F5 0.00057 0.00275 0.00381
F6 0.09230 -0.01097 0.14269
S1 0.01737 0.00389 -0.00135
S2 -0.01355 0.07588 -0.13285
S3 0.00697 -0.03904 -0.11787
S4 -0.00907 -0.09063 0.09092
S5 -0.01159 -0.04932 0.08708
S6 0.01213 0.04869 -0.08692
S7 -0.00643 0.03877 0.11687
S8 0.00839 -0.03618 0.13581
S9 -0.00603 -0.00512 -0.31944
S10 -0.00115 0.00501 -0.32256
S11 -0.01000 0.00358 0.32682
S12 -0.00270 -0.00342 0.32326
S13 -0.00486 -0.00046 -0.32460
S14 -0.00455 0.00162 0.32433
S15 0.00697 0.09137 -0.08946
S16 -0.00748 0.03652 -0.13680
S17 0.01318 -0.07699 0.13183
S18 -0.01566 -0.00365 0.00018
S19 0.00011 0.00347 -0.32868
S20 0.00078 -0.00076 -0.32791
S21 0.00514 -0.00024 0.31499
S22 -0.00107 0.00578 0.31766
S23 -0.00954 0.00247 -0.31352
S24 -0.00359 -0.00094 0.32946
Sb1 -0.00829 0.00717 0.26853
Sb2 -0.02899 -0.00052 0.19139
Sb3 0.03014 0.00023 -0.18955
Sb4 0.01084 -0.03034 0.19821
Sb5 -0.01182 0.03059 -0.19796
Sb6 0.00728 -0.00725 -0.26673
W1 0.00597 -0.00108 -0.01009
W2 0.00610 -0.00078 0.00111
W3 0.00739 -0.00474 -0.00373
W4 0.00605 -0.00065 0.00279
W5 0.00471 -0.00271 0.00803
W6 0.00652 0.00016 0.00222

strain yz +2%
b1 6×4×2 -0.09593493 188.07870558 187.98277065
b2 6×4×2 0.31073772 178.69486366 179.00560138
b3 6×4×2 -0.83102032 220.83071917 219.99969885
stress -0.0528 -0.2827 -0.2283 1.6165 -0.0201 0.0258
F1 -0.01157 0.06360 -0.01566
F2 -0.00370 0.01118 -0.01580
F3 -0.00057 0.04964 -0.02047
F4 0.01071 -0.06366 0.01650
F5 0.00410 -0.00669 0.01522
F6 0.00196 -0.04920 0.02183
S1 0.02635 -0.02987 0.00051
S2 0.02603 0.15970 -0.15860
S3 -0.01473 0.08405 0.09822
S4 -0.00890 -0.21552 0.15960
S5 0.00979 -0.13514 0.13455
S6 -0.00916 0.13476 -0.13354
S7 0.01375 -0.07772 -0.09669
S8 0.03855 -0.30665 0.06245
S9 -0.01176 0.32432 -0.00512
S10 -0.00948 0.32590 -0.02067
S11 -0.01263 -0.32719 0.00793
S12 -0.00175 -0.32234 0.02144
S13 -0.01083 0.33000 -0.01267
S14 -0.00760 -0.33227 0.01060
S15 0.00853 0.21818 -0.16155
S16 -0.03806 0.30193 -0.06431
S17 -0.02598 -0.16104 0.15889
S18 -0.02664 0.02773 -0.00304
S19 -0.00698 0.32143 -0.02133
S20 -0.00922 0.32806 -0.01273
S21 -0.00650 -0.32311 0.01274
S22 -0.00918 -0.32496 0.00199
S23 -0.00732 0.31942 -0.01618
S24 -0.00603 -0.31781 0.01249
Sb1 0.02614 -0.10653 0.03632
Sb2 0.01968 -0.20562 0.03328
Sb3 -0.01986 0.20646 -0.02984
Sb4 -0.00703 -0.24028 0.07387
Sb5 0.00789 0.23864 -0.07419
Sb6 -0.02757 0.10157 -0.03759
W1 0.02080 0.00231 0.00302
W2 0.01469 -0.00154 -0.00065
W3 0.01247 -0.00031 0.01182
W4 0.01497 -0.00311 0.00322
W5 0.01733 0.00314 0.00391
W6 0.01932 -0.00148 0.00019

strain yz -2%
b1 6×4×2 -0.09633296 188.07870558 187.98237263
b2 6×4×2 0.31076409 178.69486366 179.00562775
b3 6×4×2 -0.83065653 220.83071917 220.00006263
stress 0.0083 0.1727 0.1147 -1.6037 0.0187 -0.0226
F1 0.01185 -0.06333 0.01551
F2 0.00462 -0.01165 0.01797
F3 -0.00006 -0.05091 0.02208
F4 -0.01084 0.06287 -0.01658
F5 -0.00469 0.00709 -0.01771
F6 -0.00087 0.05117 -0.02316
S1 -0.02635 0.02925 -0.00086
S2 -0.02395 -0.14840 0.14020
S3 0.01504 -0.09172 -0.10994
S4 0.01400 0.19257 -0.13830
S5 -0.00771 0.12182 -0.12046
S6 0.00749 -0.12193 0.11912
S7 -0.01457 0.08663 0.10650
S8 -0.03454 0.29793 -0.03499
S9 -0.00413 -0.32386 -0.02144
S10 -0.00673 -0.32665 -0.00544
S11 -0.00399 0.32731 0.01807
S12 -0.01546 0.32331 0.00387
S13 -0.00550 -0.32951 -0.01422
S14 -0.00941 0.33284 0.01664
S15 -0.01362 -0.19224 0.14092
S16 0.03427 -0.29540 0.03572
S17 0.02347 0.14716 -0.14094
S18 0.02782 -0.02723 0.00233
S19 -0.00938 -0.32120 -0.00389
S20 -0.00704 -0.32733 -0.01325
S21 -0.00963 0.32376 0.01252
S22 -0.00773 0.32553 0.02472
S23 -0.01063 -0.32003 -0.00855
S24 -0.01062 0.31884 0.01232
Sb1 -0.02660 0.10928 -0.03694
Sb2 -0.01965 0.20029 -0.00476
Sb3 0.01920 -0.20108 0.00441
Sb4 0.00516 0.24173 -0.04613
Sb5 -0.00517 -0.23961 0.04854
Sb6 0.02636 -0.10493 0.03885
W1 0.01224 -0.00256 -0.00394
W2 0.01872 0.00105 0.00062
W3 0.02079 -0.00111 -0.01232
W4 0.01856 0.00229 -0.00325
W5 0.01569 -0.00348 -0.00374
W6 0.01360 0.00145 -0.00013

strain xz +2%
b1 6×4×2 -0.09418531 188.07870558 187.98452027
b2 6×4×2 0.31073728 178.69486366 179.00560094
b3 6×4×2 -0.83066462 220.83071917 220.00005455
stress -0.0052 -0.0023 -0.0579 -0.0181 1.5197 -0.0288
F1 0.21407 -0.00116 -0.24621
F2 0.00918 -0.00474 -0.00299
F3 0.18039 -0.01215 0.20701
F4 -0.21353 0.00025 0.24526
F5 -0.00937 0.00409 0.00244
F6 -0.17973 0.01340 -0.20644
S1 -0.01985 0.03590 -0.03623
S2 0.11184 0.03877 0.00476
S3 0.03847 0.01570 -0.01113
S4 0.00129 0.00231 0.02095
S5 -0.09476 0.00605 0.00724
S6 0.09393 -0.00630 -0.00916
S7 -0.03872 -0.01564 0.00716
S8 -0.02442 0.03989 -0.01724
S9 0.31976 -0.00139 0.00165
S10 0.32580 -0.00318 -0.00924
S11 -0.31273 -0.00259 0.03249
S12 -0.30915 0.00361 0.02092
S13 0.32364 -0.00195 -0.00804
S14 -0.30752 0.00341 0.02054
S15 -0.00147 -0.00106 -0.01951
S16 0.02428 -0.03989 0.01759
S17 -0.11206 -0.04021 -0.00499
S18 0.01899 -0.03684 0.03622
S19 0.32713 0.00040 -0.01072
S20 0.32437 -0.00042 -0.01686
S21 -0.31152 0.00149 0.00443
S22 -0.30494 -0.00075 0.01239
S23 0.33445 0.00128 0.01055
S24 -0.30942 0.00128 0.02445
Sb1 -0.45320 0.02938 0.03416
Sb2 -0.05056 0.01893 0.03514
Sb3 0.04948 -0.01952 -0.03481
Sb4 -0.05215 -0.00590 0.00126
Sb5 0.05196 0.00757 0.00163
Sb6 0.45215 -0.02966 -0.03302
W1 -0.01537 0.00210 -0.01043
W2 -0.02112 -0.00289 -0.01139
W3 -0.01492 -0.00112 -0.01587
W4 -0.01495 0.00106 -0.01678
W5 -0.01907 -0.00102 -0.01158
W6 -0.01065 0.00155 -0.01562

strain xz -2%
b1 6×4×2 -0.09439617 188.07870558 187.98430941
b2 6×4×2 0.31076447 178.69486366 179.00562813
b3 6×4×2 -0.83100092 220.83071917 219.99971825
stress -0.0933 -0.0412 -0.0420 0.0207 -1.5207 0.0294
F1 -0.19060 0.00044 0.21787
F2 -0.00846 0.00575 0.00263
F3 -0.20410 0.01387 -0.23389
F4 0.19019 -0.00012 -0.21720
F5 0.00897 -0.00535 -0.00247
F6 0.20382 -0.01460 0.23355
S1 0.01890 -0.03425 0.03406
S2 -0.11353 -0.03726 -0.00767
S3 -0.03844 -0.01498 0.01385
S4 -0.00057 -0.00172 -0.02023
S5 0.09560 -0.00744 -0.00857
S6 -0.09441 0.00736 0.00997
S7 0.03832 0.01623 -0.01110
S8 0.02367 -0.04164 0.01421
S9 -0.30456 0.00087 -0.02726
S10 -0.30993 0.00350 -0.01628
S11 0.32786 0.00340 -0.00709
S12 0.32482 -0.00403 0.00412
S13 -0.30716 0.00153 -0.01722
S14 0.32239 -0.00246 0.00443
S15 0.00065 0.00325 0.01904
S16 -0.02342 0.03966 -0.01577
S17 0.11325 0.03604 0.00732
S18 -0.01702 0.03503 -0.03433
S19 -0.31130 -0.00029 -0.01494
S20 -0.30833 -0.00009 -0.00858
S21 0.32719 -0.00131 0.02114
S22 0.32166 0.00188 0.01243
S23 -0.31852 -0.00151 -0.03652
S24 0.32490 -0.00100 0.00127
Sb1 0.44987 -0.03151 0.02195
Sb2 0.05019 -0.01856 -0.03391
Sb3 -0.04970 0.01887 0.03657
Sb4 0.05499 0.00356 -0.00010
Sb5 -0.05418 -0.00452 -0.00061
Sb6 -0.45041 0.03159 -0.02233
W1 -0.01598 -0.00184 0.00983
W2 -0.01026 0.00307 0.01168
W3 -0.01617 0.00000 0.01567
W4 -0.01652 -0.00111 0.01701
W5 -0.01247 0.00079 0.01202
W6 -0.02121 -0.00110 0.01545

strain xy +2%
b1 6×4×2 -0.09706560 188.07870558 187.98163998
b2 6×4×2 0.32519016 178.69486366 179.02005382
b3 6×4×2 -0.83081762 220.83071917 219.99990154
stress -0.1119 -0.1551 -0.0096 0.0241 -0.0303 1.0011
F1 0.02091 -0.02274 -0.01464
F2 -0.04000 -0.02178 -0.00225
F3 0.00566 0.02146 -0.00369
F4 -0.02023 0.02236 0.01331
F5 0.03985 0.02260 0.00216
F6 -0.00432 -0.02126 0.00535
S1 0.02511 -0.00846 0.01140
S2 0.00151 0.01210 0.03825
S3 -0.05533 0.08010 -0.01159
S4 -0.03934 0.06145 -0.01623
S5 0.00464 -0.00891 0.01032
S6 -0.00389 0.00863 -0.01125
S7 0.05381 -0.07691 0.01104
S8 0.03232 -0.02444 0.01804
S9 -0.00305 0.06981 -0.00203
S10 -0.00463 0.07062 0.00018
S11 -0.00242 0.07166 -0.00316
S12 -0.00244 0.07043 0.00008
S13 -0.00197 0.07123 0.00274
S14 -0.00485 0.07293 -0.00291
S15 0.03575 -0.05874 0.01584
S16 -0.03117 0.02158 -0.01771
S17 -0.00217 -0.01365 -0.03827
S18 -0.02071 0.00794 -0.01146
S19 -0.00351 0.06840 0.00132
S20 -0.00565 0.06899 -0.00085
S21 -0.00474 0.07123 0.00078
S22 -0.00482 0.06987 0.00030
S23 -0.00336 0.07596 0.00082
S24 -0.00451 0.06884 0.00184
Sb1 -0.00658 0.02752 0.03175
Sb2 0.06850 0.01607 0.02065
Sb3 -0.06853 -0.01692 -0.01884
Sb4 0.03916 0.00809 -0.02148
Sb5 -0.03888 -0.00795 0.02281
Sb6 0.00420 -0.02826 -0.03207
W1 0.00857 -0.14304 0.00618
W2 0.00819 -0.14067 -0.00153
W3 0.00661 -0.14208 -0.00591
W4 0.00721 -0.14141 -0.00010
W5 0.00739 -0.14246 0.00071
W6 0.00771 -0.14022 0.00008

strain xy -2%
b1 6×4×2 -0.09638209 188.07870558 187.98232349
b2 6×4×2 0.29632618 178.69486366 178.99118984
b3 6×4×2 -0.83083891 220.83071917 219.99988026
stress 0.0310 0.1098 0.0016 -0.0244 0.0279 -1.0016
F1 -0.02152 0.02136 0.01396
F2 0.04110 0.02289 0.00177
F3 -0.00618 -0.02344 0.00336
F4 0.02096 -0.02146 -0.01288
F5 -0.04060 -0.02397 -0.00205
F6 0.00532 0.02401 -0.00475
S1 -0.02075 0.00917 -0.01098
S2 -0.01105 -0.01567 -0.04034
S3 0.05377 -0.07609 0.01128
S4 0.03677 -0.05661 0.01498
S5 -0.00792 0.01082 -0.00902
S6 0.00780 -0.01106 0.00950
S7 -0.05253 0.07403 -0.01231
S8 -0.03052 0.02426 -0.01764
S9 -0.00300 -0.06988 0.00135
S10 -0.00179 -0.07088 -0.00100
S11 -0.00402 -0.07112 0.00357
S12 -0.00428 -0.07008 0.00013
S13 -0.00421 -0.07150 -0.00350
S14 -0.00197 -0.07220 0.00372
S15 -0.03356 0.05686 -0.01442
S16 0.02941 -0.02355 0.01612
S17 0.01120 0.01465 0.03974
S18 0.01773 -0.00882 0.01092
S19 -0.00291 -0.06857 -0.00166
S20 -0.00048 -0.06905 0.00051
S21 -0.00175 -0.07097 -0.00019
S22 -0.00179 -0.06926 0.00038
S23 -0.00307 -0.07623 -0.00145
S24 -0.00170 -0.06835 -0.00189
Sb1 0.00527 -0.02192 -0.02242
Sb2 -0.07776 -0.01619 -0.02041
Sb3 0.07714 0.01678 0.02158
Sb4 -0.03518 -0.01002 0.02344
Sb5 0.03551 0.01079 -0.02282
Sb6 -0.00456 0.02215 0.02330
W1 0.00393 0.14296 -0.00645
W2 0.00457 0.14037 0.00169
W3 0.00601 0.14167 0.00589
W4 0.00557 0.14121 0.00013
W5 0.00555 0.14259 -0.00084
W6 0.00551 0.14034 -0.00032
```

A change of one cycle is a polarisation of one electron's charge times that vector over the volume. For the strain xy the phases change by -0.00068, 0.02886, 0.00002 over 4%. Multiplying by the unstrained vectors, dividing by 910.56 Å³ and by the strain, and taking 1 e/Å² as 16.022 C/m² gives -0.001, 0.120, 0.000 C/m² along x, y and z. Here and below a 3×6 matrix has the polarisation along x, y and z as rows and the strains xx, yy, zz, yz, xz and xy as columns. With the atoms held, and averaged over the symmetry, the piezoelectric tensor e in C/m² is:

```
-0.099   0.098   0.007   0.001   0.001  -0.001
 0.005  -0.002  -0.003   0.000   0.000   0.120
 0.001  -0.002   0.000  -0.003   0.003   0.000
```

Real atoms don't stay put. The strain's forces on them, Λ, shift them by Φ⁻¹Λ, where Φ is the force constants, and the Born charges turn those shifts into a polarisation. The shifts, in Å for a strain of 1, are the following for one atom of each site, along x, y and z:

| Site | xx | yy | zz | yz | xz | xy |
| --- | --- | --- | --- | --- | --- | --- |
| F1 | -0.98 -0.14 -0.12 | -0.14 -1.00 -0.53 | 0.65 0.65 2.21 | 0.07 0.78 -0.12 | -0.41 -0.72 -1.39 | 1.45 1.30 1.85 |
| F2 | 0.68 -0.58 0.85 | 1.10 -2.27 0.34 | -0.91 0.42 -0.09 | -0.01 -0.60 0.37 | 1.56 0.05 -0.20 | -5.22 0.19 -0.72 |
| F3 | 0.75 0.42 0.34 | -0.22 0.10 0.15 | 0.58 -0.36 0.85 | 0.07 0.80 -0.15 | -0.50 0.81 1.14 | 1.36 -1.72 -1.69 |
| F4 | 0.95 -0.20 0.09 | 0.32 0.99 0.48 | -0.77 -0.68 -2.23 | -0.02 -0.76 -0.08 | 0.19 0.77 1.47 | -1.66 -0.98 -1.84 |
| F5 | -0.71 0.23 -0.79 | -1.01 2.22 -0.30 | 0.83 -0.43 0.08 | 0.06 0.52 -0.18 | -1.85 0.03 0.09 | 5.04 0.13 0.68 |
| F6 | -0.77 -0.74 -0.41 | 0.39 -0.18 -0.23 | -0.70 0.36 -0.86 | 0.01 -0.75 -0.04 | 0.27 -0.85 -1.08 | -1.57 1.99 1.77 |
| S1 | -1.99 -0.85 -0.21 | -1.26 -1.40 -0.88 | -0.99 0.18 0.55 | 0.70 -2.59 -0.66 | 0.65 -0.25 -0.51 | -0.77 -0.04 0.00 |
| S2 | 1.79 -0.62 -0.33 | 1.46 -2.26 -2.33 | -0.93 0.55 1.06 | 0.04 -0.74 0.40 | 1.78 -0.28 -0.25 | -3.77 2.24 1.81 |
| S3 | 1.63 0.40 -0.95 | 3.51 -0.26 1.03 | 1.61 -0.14 -0.74 | -0.23 2.86 0.10 | -0.41 0.31 0.23 | 0.57 0.50 0.10 |
| S4 | -0.10 -0.83 0.26 | -0.66 2.04 0.41 | -0.82 1.07 0.35 | 0.57 -2.69 0.12 | 0.74 0.04 1.21 | -0.79 1.49 0.14 |
| S5 | 1.86 -1.29 0.82 | 1.45 2.74 -0.01 | -1.04 -0.44 -0.81 | 0.11 -2.61 0.51 | -0.03 -0.38 -0.20 | -2.80 -0.61 -0.62 |
| S6 | -1.85 0.98 -0.70 | -1.18 -2.56 0.10 | 0.94 0.41 0.72 | 0.18 2.71 -0.15 | -0.31 0.39 0.01 | 2.62 0.87 0.53 |
| S7 | -1.63 -0.71 0.93 | -3.35 0.42 -1.06 | -1.78 0.06 0.72 | 0.38 -2.64 0.15 | 0.13 -0.34 -0.38 | -0.72 -0.23 -0.13 |
| S8 | 0.43 1.11 0.37 | 0.39 -0.31 -0.20 | 0.30 -0.32 -0.81 | 0.10 1.32 -0.41 | -0.07 1.02 -0.21 | 0.75 -0.92 0.33 |
| S9 | -0.03 0.23 0.54 | 0.04 0.00 0.44 | 0.08 0.13 1.52 | -0.07 1.61 0.14 | 1.69 -0.02 0.04 | 0.06 -0.09 0.03 |
| S10 | -0.08 0.24 0.53 | -0.02 -0.01 0.52 | 0.01 -0.08 1.53 | -0.09 1.54 -0.02 | 1.71 -0.06 -0.01 | 0.09 -0.11 0.01 |
| S11 | -0.08 0.23 -0.53 | 0.03 -0.11 -0.48 | 0.15 -0.02 -1.50 | -0.08 -1.57 0.01 | -1.38 -0.06 0.08 | 0.11 -0.07 0.01 |
| S12 | -0.09 0.25 -0.52 | 0.00 -0.03 -0.47 | 0.08 0.14 -1.53 | -0.01 -1.48 0.09 | -1.35 -0.02 0.02 | 0.13 -0.08 -0.01 |
| S13 | -0.12 0.26 0.53 | -0.03 -0.06 0.57 | 0.09 0.08 1.50 | -0.05 1.63 0.00 | 1.68 -0.04 0.01 | 0.11 -0.10 -0.01 |
| S14 | -0.05 0.25 -0.51 | 0.00 0.01 -0.54 | 0.06 -0.02 -1.51 | -0.04 -1.64 -0.01 | -1.36 -0.02 0.02 | 0.10 -0.10 0.00 |
| S15 | 0.11 0.43 -0.37 | 0.70 -2.05 -0.65 | 0.80 -1.04 -0.23 | -0.79 2.42 -0.70 | -0.88 0.13 -1.01 | 0.68 -1.17 -0.07 |
| S16 | -0.48 -1.47 -0.40 | -0.25 0.40 0.05 | -0.40 0.26 0.87 | -0.06 -1.42 0.03 | -0.17 -0.90 0.35 | -0.89 1.22 -0.26 |
| S17 | -1.80 0.24 0.42 | -1.21 2.36 2.42 | 0.83 -0.61 -1.10 | 0.22 0.84 -0.11 | -2.11 0.31 0.13 | 3.59 -1.97 -1.86 |
| S18 | 2.04 0.53 0.01 | 1.28 1.55 0.85 | 0.93 -0.24 -0.50 | -0.85 2.73 0.58 | -0.82 0.25 0.52 | 0.65 0.31 0.02 |
| S19 | -0.06 0.24 0.55 | 0.00 -0.07 0.53 | 0.02 -0.01 1.59 | -0.07 1.55 -0.06 | 1.75 -0.04 -0.01 | 0.11 -0.08 0.01 |
| S20 | -0.12 0.22 0.55 | -0.06 0.03 0.57 | 0.05 0.01 1.55 | -0.04 1.57 0.05 | 1.71 -0.03 -0.06 | 0.11 -0.11 -0.03 |
| S21 | -0.06 0.22 -0.59 | -0.02 -0.03 -0.59 | -0.03 0.03 -1.39 | -0.08 -1.47 0.08 | -1.37 -0.04 -0.06 | 0.11 -0.10 0.00 |
| S22 | -0.17 0.25 -0.53 | -0.03 -0.05 -0.40 | 0.06 -0.06 -1.50 | -0.07 -1.56 -0.12 | -1.37 -0.06 -0.02 | 0.14 -0.09 -0.04 |
| S23 | -0.11 0.24 0.61 | -0.01 -0.05 0.62 | 0.16 -0.02 1.40 | -0.05 1.45 -0.06 | 1.75 -0.04 0.09 | 0.13 -0.07 0.00 |
| S24 | -0.09 0.24 -0.55 | -0.02 0.01 -0.51 | 0.09 0.03 -1.62 | -0.10 -1.52 0.01 | -1.37 -0.04 0.02 | 0.12 -0.11 -0.01 |
| Sb1 | 0.12 -0.48 -0.52 | 0.18 -0.22 -0.49 | -0.12 0.47 -0.12 | 0.06 -0.66 -0.12 | -0.63 0.13 -0.22 | -0.54 0.09 0.17 |
| Sb2 | 0.90 1.00 -1.44 | 0.01 -0.26 0.32 | 1.11 -0.75 -2.34 | 0.22 1.10 -0.03 | -2.10 0.49 0.10 | 3.23 0.41 0.29 |
| Sb3 | -0.91 -1.40 1.47 | 0.23 0.35 -0.31 | -1.25 0.73 2.30 | 0.05 -1.04 0.38 | 1.76 -0.46 -0.29 | -3.40 -0.11 -0.34 |
| Sb4 | -0.77 -0.96 -0.91 | 1.15 0.01 -1.59 | -0.87 0.35 -0.90 | 0.10 -2.93 0.20 | -0.11 -0.37 -0.33 | -2.33 0.59 0.56 |
| Sb5 | 0.78 0.53 0.97 | -0.90 -0.04 1.58 | 0.79 -0.36 0.90 | 0.13 2.60 -0.22 | -0.20 0.58 0.33 | 2.14 -0.24 -0.54 |
| Sb6 | -0.16 0.11 0.49 | -0.02 0.15 0.43 | 0.00 -0.48 0.11 | 0.00 0.54 -0.05 | 0.40 -0.04 0.28 | 0.37 0.25 -0.13 |
| W1 | 0.22 0.25 0.00 | -0.30 0.00 0.00 | 0.05 0.03 0.10 | -0.05 0.07 0.06 | 0.19 -0.01 0.01 | 0.11 -0.41 0.01 |
| W2 | 0.18 0.24 0.03 | -0.32 -0.04 0.07 | 0.06 -0.04 -0.01 | -0.07 -0.02 -0.07 | 0.18 -0.02 0.04 | 0.12 -0.40 -0.01 |
| W3 | 0.23 0.22 0.00 | -0.31 -0.01 -0.03 | 0.02 0.09 0.02 | -0.06 0.04 0.05 | 0.18 -0.05 -0.01 | 0.10 -0.41 -0.01 |
| W4 | 0.18 0.23 0.04 | -0.32 -0.05 0.08 | 0.06 0.00 -0.02 | -0.04 -0.04 0.02 | 0.19 -0.08 0.02 | 0.12 -0.41 -0.02 |
| W5 | 0.15 0.24 -0.01 | -0.32 -0.02 0.08 | 0.13 0.04 -0.09 | -0.07 0.03 -0.02 | 0.15 -0.04 0.00 | 0.12 -0.42 -0.02 |
| W6 | 0.21 0.24 -0.01 | -0.28 -0.03 -0.06 | 0.08 -0.01 0.01 | -0.09 -0.01 0.02 | 0.14 -0.03 0.01 | 0.10 -0.40 0.03 |

They add this to e, in C/m²:

```
-0.014   0.012  -0.006   0.001   0.000  -0.001
-0.004  -0.003   0.002  -0.013   0.005   0.018
 0.003   0.001   0.002  -0.003  -0.001   0.001
```

So the whole tensor is:

```
-0.113   0.109   0.001   0.002   0.001  -0.002
 0.001  -0.005  -0.001  -0.013   0.005   0.137
 0.004   0.000   0.002  -0.006   0.002   0.001
```

Its largest entry has a size of 0.14 ± 0.01 C/m². Worked out again, it changes by 0.001 with the Born charges raised by the program's estimate of their error.

The same shifts lower the elastic constants by ΛᵀΦ⁻¹Λ/V, from a mean of 188.1 GPa for C₁₁, C₂₂ and C₃₃ with the atoms held to 86.6. At zero field, in GPa, they are:

```
119.6   27.1    4.5    0.0    0.4   -1.8
 27.1  114.2    9.1   -0.8    0.5   -4.0
  4.5    9.1   26.0   -0.2    0.4   -1.0
  0.0   -0.8   -0.2    4.3    0.2    0.1
  0.4    0.5    0.4    0.2    6.1    1.6
 -1.8   -4.0   -1.0    0.1    1.6   38.4
```

The response to a stress is d = e C⁻¹, in pC/N:

```
-1.22   1.27  -0.20   0.64   0.10   0.01
 0.05   0.04   0.04  -3.18  -0.08   3.59
 0.03  -0.03   0.08  -1.31   0.28   0.02
```

Over all directions, the largest longitudinal coefficient, the charge on two faces for a force across them, is 2.3 ± 0.2 pC/N, along (0.39, -0.80, -0.45). Worked out again, it changes by 0.11 with every frequency raised by 0.26%, as the tests moved the first frozen mode, with its noise added in quadrature; by 0.04 with the Born charges raised by the program's estimate of their error. In quadrature those give 0.12. The strained cells' mesh, cutoff and step weren't tested, and aren't in these error bars. In Kelvin's form, which doubles the shear constants, the lowest eigenvalue of the elastic constants is 8.5 GPa.

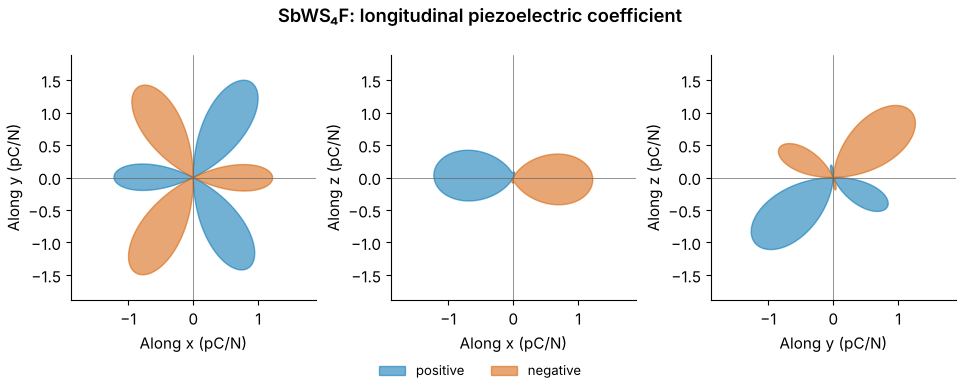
The longitudinal piezoelectric coefficient of polymorph S2 of SbWS4F in the three Cartesian planes. The distance from the centre is its size along that direction, and the colour its sign. A plane that looks empty has almost none.

## Polarisation

The point group 1 is polar. A polarisation has a meaning only against a non-polar reference, and the nearest centrosymmetric arrangement that was found in this cell needs an atom to move by 0.75 Å, so none is given.

## Second harmonics

Third-order perturbation theory in r²SCAN gives the electrons' static second-order susceptibility, half of which is the second-harmonic tensor. In pm/V, with the harmonic's polarisation as rows and the pump's pairs xx, yy, zz, yz, xz and xy as columns, it returned the susceptibility:

```
-17.9644   13.2646   -0.4717   -0.0228    0.9545    0.4413
  0.4413    1.2129    0.5456    0.8315   -0.0228   13.2646
  0.9545    0.8315    0.6116    0.5456   -0.4717   -0.0228
```

Halved and averaged over the symmetry, that is:

```
-8.982   6.632  -0.236  -0.011   0.477   0.221
 0.221   0.606   0.273   0.416  -0.011   6.632
 0.477   0.416   0.306   0.273  -0.236  -0.011
```

The largest static second-harmonic coefficient is d₁₁ = -9.0 ± 0.8 pm/V, and the root mean square for a powder is 5.11. That error bar is the program's own bound. These are the limits at long wavelength. The indices' dispersion, which decides whether the phases can be matched, isn't included.

The error bars are numerical, and rounded up. They leave out the functional's own error, which is usually the larger, and all effects of temperature.

```
Our DFT code, r²SCAN+rVV10, the stress and forces of a strained cell: 42 atoms (P1 at rest), 6×4×2 k-points, 500 eV, 20 s (median of 12 runs) on one NVIDIA GB200 GPU
```

## Limits

All values are at 0 K, for a single domain.
